# The electronic structure of KTl2Zn12Ag6Au3F36, state by state (part 1 of 3)

The nominal charges in KTl2Zn12Ag6Au3F36 are K +1, Tl +1, Zn +2, Ag +1, Au +1 and F -1. A search with a learned interatomic potential found its low states, of which a few were chosen to stand for the rest. The states were relaxed in DFT (VASP 6.6.1, r²SCAN+rVV10, PAW, a cutoff of 600 eV, no spin-orbit coupling and no U), keeping their symmetry. They were picked by the potential's energies, as the lowest states of the close polymorphs and of some unlike ones, with samples of the orderings, so some low states are left out. The relaxations used a coarser k-mesh than the final energies and bands. A structure is given by its space group, its conventional cell in Å and degrees, and one atom of each site, with its Wyckoff position and fractional coordinates. Wave vectors and meshes refer to the primitive cell that was calculated, which isn't always the one printed. An atom's neighbours are those within 1.2 times the distance of its nearest, with each distance scaled by the two atoms' covalent radii, and any within the sum of those radii.

F1-1, one ordering of polymorph F1, has 60 atoms in the cell that was calculated.
Its relaxation, from the learned potential's structure, with the volume in Å³/atom, the pressure in GPa, the largest force in eV/Å and the energy in meV/atom above the last step's:
13.332 +0.17 0.343 +0.92
13.094 +1.63 0.350 +1.36
13.263 +0.02 0.032 0.00
Relaxed:
P1; a 7.483, b 9.186, c 12.774, α 82.5, β 89.3, γ 66.2
K 0.665 0.416 0.998
Tl 0.000 0.083 0.997
Tl 0.329 0.749 0.997
Zn 0.724 0.629 0.260
Zn 0.940 0.870 0.739
Zn 0.225 0.629 0.261
Zn 0.443 0.869 0.738
Zn 0.056 0.296 0.259
Zn 0.274 0.536 0.741
Zn 0.558 0.297 0.261
Zn 0.776 0.537 0.738
Zn 0.392 0.963 0.261
Zn 0.607 0.203 0.740
Zn 0.891 0.964 0.260
Zn 0.108 0.204 0.737
Ag 0.748 0.834 0.484
Ag 0.580 0.496 0.513
Ag 0.080 0.501 0.484
Ag 0.914 0.163 0.511
Ag 0.412 0.169 0.486
Ag 0.249 0.827 0.512
Au 0.499 0.083 0.002
Au 0.828 0.746 0.001
Au 0.164 0.415 0.001
F 0.392 0.437 0.367
F 0.276 0.012 0.840
F 0.967 0.846 0.897
F 0.753 0.606 0.415
F 0.427 0.728 0.270
F 0.239 0.769 0.739
F 0.603 0.237 0.585
F 0.687 0.642 0.103
F 0.400 0.491 0.157
F 0.262 0.056 0.631
F 0.976 0.635 0.745
F 0.023 0.531 0.249
F 0.724 0.103 0.367
F 0.607 0.674 0.842
F 0.317 0.506 0.900
F 0.089 0.272 0.414
F 0.760 0.394 0.273
F 0.572 0.436 0.736
F 0.935 0.905 0.584
F 0.010 0.323 0.102
F 0.731 0.162 0.157
F 0.598 0.725 0.632
F 0.309 0.303 0.744
F 0.355 0.199 0.248
F 0.059 0.771 0.367
F 0.937 0.344 0.842
F 0.638 0.186 0.899
F 0.421 0.940 0.415
F 0.094 0.062 0.269
F 0.906 0.102 0.739
F 0.266 0.572 0.585
F 0.357 0.982 0.104
F 0.063 0.824 0.159
F 0.931 0.391 0.632
F 0.642 0.970 0.744
F 0.690 0.864 0.249
K has 8 F at 2.67–2.78 Å; Tl has 8 F at 2.73–2.83 Å; Zn has 6 F at 1.95–2.07 Å; Ag has 4 or 6 F at 2.23–2.67 Å; Au has 2 F at 2.03–2.04 Å.
By those neighbours, no two K share an anion; the Tl polyhedra share faces with one another and form isolated groups; the Zn polyhedra share corners and edges with one another and form sheets; the Ag polyhedra share corners and edges with one another and form sheets; no two Au share an anion. All the bonds between cations and anions together form a three-dimensional network.

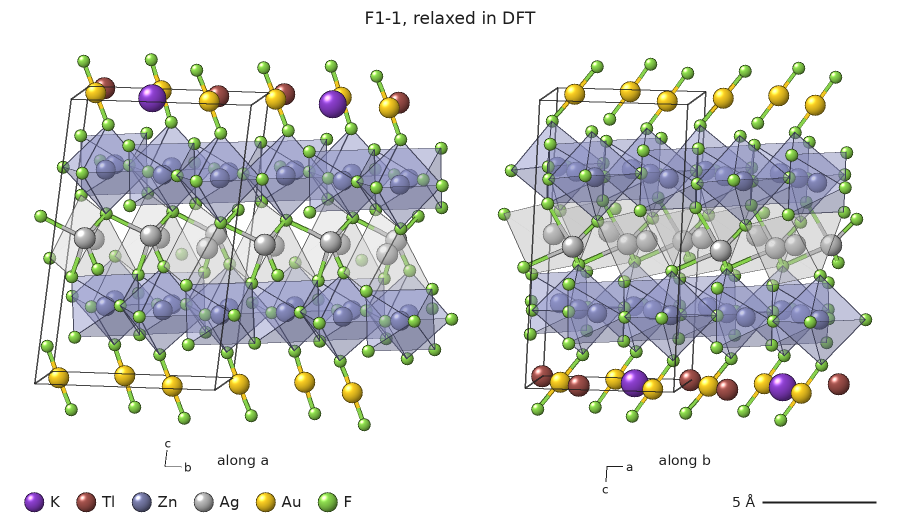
F1-1, relaxed in DFT, seen along a (left) and along b (right), with its conventional cell outlined. Polyhedra are drawn round Zn and Ag where four to nine neighbours enclose it, and the bonds of K and Tl are left out.

Volume 13.26 Å³/atom. Energy +4.7 meV/atom above DFT's lowest, where the learned potential had 0.0 above its own lowest of these.
On the final k-mesh, 4×3×2, the largest force is 0.034 eV/Å.
The gap is 1.36 eV, and the smallest direct one 1.91 eV.
The valence top lies at k = (0.500, 0.000, 0.000) in the calculated cell's axes, and is 81% Au d, 14% F p and 4% Au s. Its inverse masses along x, y and z are 0.58, 2.60 and 0.00 per electron mass.
The conduction bottom lies at k = (0.000, 0.000, 0.500) in the calculated cell's axes, and is 26% Zn s, 25% Ag s, 21% F s, 13% F p and 11% Ag d. Its inverse masses along x, y and z are 1.91, 1.79 and 0.32 per electron mass.
The relaxation and the bands in r²SCAN+rVV10 took 8949 s on 16 CPU cores (AMD EPYC).
In our DFT code, on that code's own k-mesh, r²SCAN without rVV10 gives a gap of 1.38 eV and the hybrid with 31.3% exact exchange 3.90 eV. That share is 1/ε∞, with ε∞ = 3.19 from r²SCAN's linear response for F1-3, since this one's own ε∞ wasn't calculated. Adding the shift gives 3.88 eV.
The density of states per eV and atom, smeared by 0.1 eV, against the energy in eV from the valence top. An orbital's share counts only what lies in the atoms' spheres. Energies with no states are left out. Columns: total, F p, K d, Zn s, Zn p, Zn d, Ag d, Au d.
-8.0: 0.07 0.04 0.00 0.01 0.00 0.01 0.00 0.00
-7.8: 0.32 0.17 0.00 0.02 0.00 0.04 0.00 0.02
-7.6: 0.47 0.25 0.00 0.02 0.00 0.07 0.00 0.04
-7.4: 0.47 0.23 0.00 0.03 0.01 0.09 0.00 0.01
-7.2: 0.52 0.25 0.00 0.03 0.01 0.12 0.00 0.00
-7.0: 0.94 0.42 0.00 0.03 0.01 0.31 0.00 0.00
-6.8: 1.39 0.59 0.00 0.02 0.01 0.54 0.01 0.01
-6.6: 1.55 0.65 0.00 0.02 0.02 0.60 0.01 0.01
-6.4: 1.11 0.49 0.00 0.01 0.02 0.38 0.01 0.01
-6.2: 1.14 0.52 0.00 0.01 0.02 0.36 0.01 0.01
-6.0: 0.98 0.44 0.00 0.01 0.02 0.32 0.01 0.01
-5.8: 1.04 0.49 0.00 0.01 0.02 0.31 0.02 0.02
-5.6: 1.56 0.65 0.00 0.01 0.03 0.60 0.02 0.02
-5.4: 1.56 0.58 0.00 0.01 0.02 0.71 0.02 0.02
-5.2: 1.10 0.41 0.00 0.01 0.01 0.51 0.01 0.01
-5.0: 1.13 0.37 0.00 0.01 0.01 0.59 0.02 0.01
-4.8: 1.42 0.53 0.00 0.01 0.01 0.66 0.04 0.02
-4.6: 1.39 0.61 0.00 0.00 0.01 0.53 0.04 0.01
-4.4: 1.47 0.71 0.00 0.00 0.02 0.49 0.03 0.01
-4.2: 1.49 0.85 0.00 0.00 0.01 0.35 0.04 0.01
-4.0: 1.52 0.89 0.00 0.00 0.01 0.35 0.04 0.02
-3.8: 1.20 0.69 0.00 0.00 0.00 0.29 0.02 0.04
-3.6: 0.89 0.50 0.00 0.00 0.00 0.21 0.01 0.04
-3.4: 0.49 0.20 0.00 0.00 0.00 0.17 0.01 0.03
-3.2: 0.60 0.22 0.00 0.00 0.00 0.22 0.03 0.05
-3.0: 0.83 0.32 0.00 0.00 0.00 0.31 0.05 0.05
-2.8: 0.93 0.35 0.00 0.00 0.00 0.33 0.04 0.10
-2.6: 0.72 0.26 0.00 0.00 0.00 0.22 0.06 0.10
-2.4: 0.59 0.16 0.00 0.00 0.00 0.11 0.13 0.11
-2.2: 0.59 0.09 0.00 0.00 0.00 0.03 0.20 0.17
-2.0: 0.91 0.10 0.00 0.00 0.00 0.02 0.38 0.30
-1.8: 1.55 0.15 0.00 0.00 0.00 0.02 0.78 0.42
-1.6: 1.25 0.14 0.00 0.00 0.00 0.02 0.64 0.27
-1.4: 0.87 0.12 0.00 0.00 0.00 0.02 0.54 0.08
-1.2: 0.62 0.09 0.00 0.00 0.00 0.01 0.42 0.02
-1.0: 0.51 0.09 0.00 0.00 0.00 0.00 0.35 0.02
-0.8: 0.44 0.08 0.00 0.00 0.00 0.00 0.30 0.01
-0.6: 0.09 0.01 0.00 0.00 0.00 0.00 0.05 0.01
-0.4: 0.03 0.00 0.00 0.00 0.00 0.00 0.00 0.02
-0.2: 0.04 0.00 0.00 0.00 0.00 0.00 0.00 0.03
0.0: 0.04 0.00 0.00 0.00 0.00 0.00 0.00 0.03
1.4: 0.01 0.00 0.00 0.00 0.00 0.00 0.00 0.00
1.6: 0.03 0.00 0.00 0.00 0.00 0.00 0.00 0.00
1.8: 0.05 0.01 0.00 0.01 0.00 0.00 0.00 0.00
2.0: 0.02 0.00 0.00 0.00 0.00 0.00 0.00 0.00
2.2: 0.08 0.01 0.00 0.00 0.00 0.00 0.00 0.02
2.4: 0.09 0.02 0.00 0.00 0.00 0.00 0.00 0.02
2.6: 0.14 0.03 0.00 0.01 0.00 0.00 0.00 0.02
2.8: 0.13 0.02 0.00 0.00 0.00 0.00 0.00 0.02
3.0: 0.08 0.01 0.00 0.00 0.00 0.00 0.00 0.01
3.2: 0.09 0.01 0.00 0.01 0.00 0.00 0.00 0.00
3.4: 0.08 0.01 0.00 0.01 0.00 0.00 0.00 0.00
3.6: 0.09 0.01 0.00 0.00 0.00 0.00 0.00 0.00
3.8: 0.17 0.02 0.00 0.01 0.00 0.00 0.00 0.00
4.0: 0.18 0.02 0.00 0.01 0.00 0.00 0.00 0.00
4.2: 0.14 0.02 0.00 0.01 0.00 0.00 0.00 0.00
4.4: 0.13 0.02 0.00 0.01 0.00 0.00 0.00 0.00
4.6: 0.14 0.02 0.00 0.02 0.00 0.00 0.00 0.00
4.8: 0.14 0.02 0.00 0.01 0.00 0.00 0.00 0.00
5.0: 0.17 0.03 0.00 0.02 0.00 0.00 0.00 0.00
5.2: 0.14 0.02 0.00 0.02 0.00 0.00 0.00 0.00
5.4: 0.16 0.03 0.00 0.02 0.00 0.00 0.00 0.00
5.6: 0.25 0.04 0.00 0.04 0.00 0.00 0.00 0.00
5.8: 0.19 0.03 0.00 0.03 0.00 0.00 0.00 0.00
6.0: 0.24 0.04 0.00 0.04 0.00 0.00 0.00 0.00
6.2: 0.24 0.04 0.00 0.04 0.00 0.00 0.00 0.00
6.4: 0.27 0.04 0.00 0.05 0.01 0.00 0.00 0.00
6.6: 0.20 0.03 0.00 0.05 0.00 0.00 0.00 0.00
6.8: 0.20 0.03 0.00 0.05 0.01 0.00 0.00 0.00
7.0: 0.28 0.05 0.00 0.07 0.01 0.00 0.00 0.00
7.2: 0.29 0.05 0.01 0.08 0.01 0.00 0.00 0.00
7.4: 0.26 0.04 0.00 0.07 0.01 0.00 0.00 0.00
7.6: 0.20 0.03 0.00 0.05 0.01 0.00 0.00 0.00
7.8: 0.22 0.03 0.01 0.04 0.01 0.00 0.00 0.00
8.0: 0.23 0.03 0.01 0.03 0.01 0.00 0.00 0.00
8.2: 0.27 0.03 0.01 0.02 0.01 0.00 0.00 0.00
8.4: 0.25 0.03 0.01 0.02 0.01 0.00 0.00 0.00
8.6: 0.27 0.03 0.02 0.02 0.01 0.00 0.00 0.00
8.8: 0.28 0.03 0.01 0.02 0.02 0.00 0.00 0.00
9.0: 0.26 0.03 0.02 0.02 0.02 0.00 0.00 0.00
9.2: 0.24 0.02 0.02 0.02 0.02 0.00 0.00 0.00
9.4: 0.22 0.02 0.02 0.01 0.02 0.00 0.00 0.00
9.6: 0.27 0.03 0.04 0.01 0.02 0.00 0.00 0.00
9.8: 0.28 0.03 0.04 0.01 0.02 0.00 0.00 0.00
10.0: 0.31 0.03 0.06 0.01 0.03 0.00 0.00 0.00
10.2: 0.36 0.04 0.07 0.01 0.03 0.00 0.00 0.00
10.4: 0.31 0.03 0.04 0.01 0.04 0.00 0.00 0.00
10.6: 0.28 0.03 0.02 0.01 0.04 0.00 0.00 0.00
10.8: 0.31 0.04 0.02 0.01 0.04 0.00 0.00 0.00
11.0: 0.36 0.05 0.01 0.01 0.05 0.00 0.00 0.00
11.2: 0.33 0.04 0.01 0.01 0.05 0.00 0.00 0.00

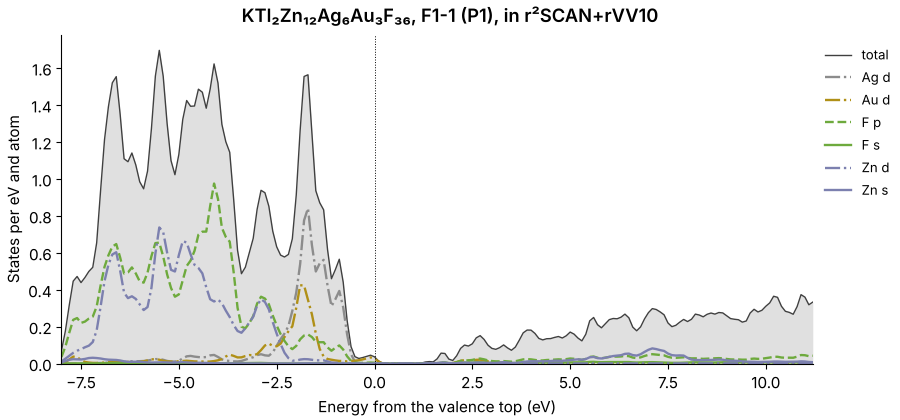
Density of states of F1-1, smeared by 0.1 eV. The gap on the k-mesh is 1.36 eV. The valence top has most weight on Au d, and the conduction bottom on Zn s. No bands along a path were calculated for this cell of 60 atoms.

F1-221, an ordering of polymorph F1, has 60 atoms in the cell that was calculated.
Its relaxation, from the learned potential's structure, with the volume in Å³/atom, the pressure in GPa, the largest force in eV/Å and the energy in meV/atom above the last step's:
13.369 +0.55 2.982 +53.48
13.150 +1.72 2.990 +50.88
13.096 +1.45 2.420 +37.94
13.092 +1.28 1.917 +28.44
13.117 +1.01 1.299 +18.34
13.160 +0.67 0.953 +13.14
13.218 +0.29 0.675 +8.90
13.262 +0.19 0.565 +6.79
13.292 +0.08 0.291 +5.63
13.320 0.00 0.209 +4.63
13.326 -0.14 1.026 +4.46
13.310 -0.04 0.700 +4.37
13.303 +0.07 0.656 +3.70
13.280 0.00 1.380 +3.54
13.269 -0.12 0.615 +2.80
13.253 0.00 0.445 +1.79
13.252 +0.05 0.680 +1.81
13.242 -0.05 0.335 +1.11
13.227 +0.10 0.744 +1.47
13.232 0.00 0.319 +0.74
13.205 +0.12 0.242 +0.61
13.212 +0.10 0.491 +0.63
13.226 -0.10 0.336 +0.47
13.216 +0.11 0.293 +0.31
13.204 +0.14 0.276 +0.42
13.213 -0.01 0.117 +0.15
13.210 +0.10 0.106 +0.12
13.217 +0.03 0.068 +0.04
13.205 +0.15 0.081 +0.05
13.215 +0.12 0.048 +0.01
13.220 +0.01 0.045 +0.02
13.217 0.00 0.032 0.00
Relaxed:
P1; a 7.451, b 9.133, c 13.119, α 101.9, β 91.4, γ 113.9
K 0.678 0.760 0.003
Tl 0.164 0.745 0.493
Tl 0.516 0.099 0.500
Zn 0.266 0.588 0.761
Zn 0.085 0.928 0.244
Zn 0.767 0.590 0.762
Zn 0.588 0.927 0.246
Zn 0.933 0.255 0.753
Zn 0.746 0.589 0.239
Zn 0.430 0.256 0.756
Zn 0.248 0.591 0.237
Zn 0.599 0.922 0.755
Zn 0.422 0.262 0.248
Zn 0.096 0.922 0.755
Zn 0.921 0.260 0.246
Ag 0.334 0.413 0.996
Ag 0.838 0.436 0.515
Ag 0.189 0.771 0.002
Ag 0.019 0.102 0.002
Ag 0.007 0.096 0.498
Ag 0.838 0.416 0.999
Au 0.514 0.096 0.001
Au 0.341 0.428 0.504
Au 0.675 0.751 0.498
F 0.597 0.382 0.655
F 0.757 0.045 0.145
F 0.036 0.902 0.092
F 0.197 0.532 0.602
F 0.564 0.689 0.750
F 0.786 0.826 0.257
F 0.493 0.327 0.407
F 0.323 0.623 0.913
F 0.609 0.465 0.864
F 0.773 0.140 0.354
F 0.039 0.684 0.220
F 0.973 0.498 0.780
F 0.247 0.045 0.651
F 0.406 0.718 0.137
F 0.669 0.533 0.087
F 0.877 0.233 0.601
F 0.229 0.351 0.739
F 0.450 0.494 0.255
F 0.141 0.963 0.395
F 0.996 0.292 0.906
F 0.264 0.137 0.857
F 0.422 0.801 0.343
F 0.712 0.352 0.231
F 0.633 0.157 0.765
F 0.923 0.703 0.656
F 0.071 0.376 0.135
F 0.365 0.209 0.089
F 0.547 0.869 0.597
F 0.889 0.014 0.736
F 0.133 0.172 0.265
F 0.799 0.627 0.397
F 0.664 0.983 0.914
F 0.946 0.807 0.864
F 0.088 0.475 0.343
F 0.388 0.028 0.236
F 0.305 0.826 0.769
K has 8 F at 2.52–2.77 Å; Tl has 8 F at 2.64–2.89 Å; Zn has 6 F at 1.96–2.09 Å; Ag has 2 or 8 F at 2.16–2.95 Å (uncounted ones from 2.62); Au has 2 F at 2.03–2.04 Å.
By those neighbours, no two K share an anion; the Tl polyhedra share faces with one another and form isolated groups; the Zn polyhedra share corners and edges with one another and form sheets; the Ag polyhedra share corners and faces with one another and form isolated groups and sheets; no two Au share an anion. All the bonds between cations and anions together form a three-dimensional network.

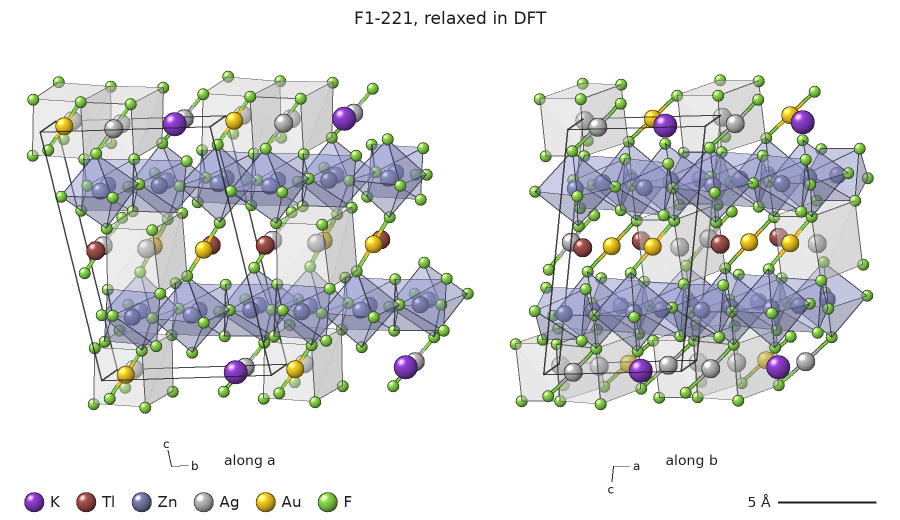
F1-221, relaxed in DFT, seen along a (left) and along b (right), with its conventional cell outlined. Polyhedra are drawn round Zn and Ag where four to nine neighbours enclose it, and the bonds of K and Tl are left out.

Volume 13.22 Å³/atom. Energy +7.1 meV/atom above DFT's lowest, where the learned potential had +4.3 above its own lowest of these.
On the final k-mesh, 4×3×2, the largest force is 0.032 eV/Å.
The gap is 1.85 eV, and the smallest direct one 2.26 eV.
The valence top lies at k = (0.500, 0.000, 0.500) in the calculated cell's axes, and is 47% Au d, 31% Ag d, 16% F p and 3% Au s. Its inverse masses along x, y and z are 0.38, 1.70 and 0.01 per electron mass.
The conduction bottom lies at k = (0.000, 0.000, 0.000) in the calculated cell's axes, and is 20% Au d, 18% F p, 16% Zn s, 13% F s and 13% Ag s. Its inverse masses along x, y and z are 1.26, 1.35 and 0.28 per electron mass.
The relaxation and the bands in r²SCAN+rVV10 took 27120 s on 16 CPU cores (AMD EPYC).
In our DFT code, on that code's own k-mesh, r²SCAN without rVV10 gives a gap of 1.88 eV and the hybrid with 31.3% exact exchange 4.56 eV. That share is 1/ε∞, with ε∞ = 3.19 from r²SCAN's linear response for F1-3, since this one's own ε∞ wasn't calculated. Adding the shift gives 4.52 eV.
The density of states per eV and atom, smeared by 0.1 eV, against the energy in eV from the valence top. An orbital's share counts only what lies in the atoms' spheres. Energies with no states are left out. Columns: total, Au d, Ag d, Zn s, Zn p, Zn d, F p.
-7.8: 0.01 0.00 0.00 0.00 0.00 0.00 0.00
-7.6: 0.13 0.01 0.00 0.01 0.00 0.02 0.07
-7.4: 0.32 0.02 0.00 0.02 0.00 0.05 0.17
-7.2: 0.42 0.03 0.00 0.02 0.01 0.07 0.22
-7.0: 0.55 0.01 0.00 0.03 0.01 0.10 0.27
-6.8: 0.64 0.01 0.00 0.03 0.01 0.15 0.31
-6.6: 0.97 0.01 0.01 0.02 0.01 0.32 0.43
-6.4: 1.43 0.01 0.01 0.02 0.01 0.54 0.61
-6.2: 1.54 0.01 0.01 0.02 0.02 0.58 0.65
-6.0: 1.10 0.01 0.01 0.01 0.02 0.36 0.49
-5.8: 1.07 0.01 0.02 0.01 0.02 0.34 0.49
-5.6: 0.99 0.01 0.02 0.01 0.02 0.31 0.45
-5.4: 1.07 0.02 0.02 0.01 0.02 0.32 0.50
-5.2: 1.43 0.02 0.02 0.01 0.02 0.56 0.59
-5.0: 1.53 0.01 0.02 0.01 0.02 0.76 0.53
-4.8: 1.21 0.01 0.02 0.01 0.01 0.60 0.41
-4.6: 1.24 0.01 0.02 0.01 0.01 0.67 0.39
-4.4: 1.21 0.01 0.02 0.01 0.01 0.58 0.44
-4.2: 1.23 0.01 0.03 0.00 0.02 0.44 0.57
-4.0: 1.35 0.01 0.03 0.00 0.02 0.44 0.66
-3.8: 1.44 0.01 0.04 0.00 0.01 0.37 0.79
-3.6: 1.66 0.03 0.05 0.00 0.01 0.37 0.97
-3.4: 1.35 0.05 0.04 0.00 0.00 0.28 0.78
-3.2: 0.96 0.06 0.05 0.00 0.00 0.22 0.49
-3.0: 0.65 0.06 0.05 0.00 0.00 0.19 0.25
-2.8: 0.63 0.03 0.07 0.00 0.00 0.22 0.23
-2.6: 0.84 0.06 0.14 0.00 0.00 0.26 0.28
-2.4: 1.14 0.12 0.23 0.00 0.00 0.31 0.36
-2.2: 1.10 0.10 0.35 0.00 0.00 0.24 0.30
-2.0: 0.98 0.15 0.42 0.00 0.00 0.11 0.18
-1.8: 0.95 0.21 0.47 0.00 0.00 0.04 0.13
-1.6: 1.27 0.36 0.60 0.00 0.00 0.03 0.15
-1.4: 1.05 0.31 0.43 0.00 0.00 0.03 0.16
-1.2: 0.76 0.15 0.39 0.00 0.00 0.02 0.11
-1.0: 0.58 0.07 0.29 0.00 0.00 0.01 0.10
-0.8: 0.51 0.05 0.26 0.00 0.00 0.01 0.10
-0.6: 0.23 0.02 0.13 0.00 0.00 0.00 0.04
-0.4: 0.11 0.02 0.05 0.00 0.00 0.00 0.02
-0.2: 0.13 0.03 0.05 0.00 0.00 0.00 0.02
0.0: 0.06 0.02 0.02 0.00 0.00 0.00 0.01
1.8: 0.01 0.00 0.00 0.00 0.00 0.00 0.00
2.0: 0.03 0.00 0.00 0.00 0.00 0.00 0.00
2.2: 0.07 0.01 0.00 0.01 0.00 0.00 0.01
2.4: 0.08 0.01 0.00 0.00 0.00 0.00 0.01
2.6: 0.12 0.02 0.00 0.00 0.00 0.00 0.02
2.8: 0.09 0.01 0.00 0.00 0.00 0.00 0.02
3.0: 0.13 0.01 0.01 0.00 0.00 0.00 0.02
3.2: 0.08 0.01 0.00 0.00 0.00 0.00 0.01
3.4: 0.11 0.01 0.00 0.00 0.00 0.00 0.02
3.6: 0.10 0.01 0.00 0.01 0.00 0.00 0.02
3.8: 0.13 0.01 0.00 0.01 0.00 0.00 0.02
4.0: 0.12 0.00 0.00 0.01 0.00 0.00 0.02
4.2: 0.15 0.00 0.00 0.01 0.00 0.00 0.02
4.4: 0.15 0.00 0.00 0.01 0.00 0.00 0.02
4.6: 0.13 0.00 0.00 0.01 0.00 0.00 0.02
4.8: 0.14 0.00 0.00 0.01 0.00 0.00 0.02
5.0: 0.13 0.00 0.00 0.02 0.00 0.00 0.02
5.2: 0.12 0.00 0.00 0.01 0.00 0.00 0.02
5.4: 0.15 0.00 0.00 0.02 0.00 0.00 0.02
5.6: 0.16 0.00 0.00 0.03 0.00 0.00 0.03
5.8: 0.18 0.00 0.00 0.03 0.00 0.00 0.03
6.0: 0.15 0.00 0.00 0.03 0.00 0.00 0.02
6.2: 0.19 0.00 0.00 0.04 0.00 0.00 0.03
6.4: 0.21 0.00 0.00 0.04 0.00 0.00 0.03
6.6: 0.25 0.00 0.00 0.04 0.01 0.00 0.04
6.8: 0.25 0.00 0.00 0.05 0.01 0.00 0.04
7.0: 0.26 0.00 0.00 0.05 0.01 0.00 0.04
7.2: 0.20 0.00 0.00 0.04 0.00 0.00 0.03
7.4: 0.25 0.00 0.00 0.07 0.01 0.00 0.04
7.6: 0.29 0.00 0.00 0.08 0.01 0.00 0.05
7.8: 0.27 0.00 0.00 0.08 0.01 0.00 0.05
8.0: 0.19 0.00 0.00 0.05 0.00 0.00 0.03
8.2: 0.23 0.00 0.00 0.04 0.01 0.00 0.03
8.4: 0.21 0.00 0.00 0.03 0.01 0.00 0.03
8.6: 0.20 0.00 0.00 0.02 0.01 0.00 0.02
8.8: 0.26 0.00 0.00 0.02 0.02 0.00 0.03
9.0: 0.27 0.00 0.00 0.02 0.01 0.00 0.03
9.2: 0.28 0.00 0.00 0.02 0.02 0.00 0.03
9.4: 0.33 0.00 0.00 0.02 0.02 0.00 0.03
9.6: 0.32 0.00 0.00 0.02 0.03 0.00 0.03
9.8: 0.29 0.00 0.00 0.01 0.02 0.00 0.03
10.0: 0.26 0.00 0.00 0.01 0.02 0.00 0.02
10.2: 0.23 0.00 0.00 0.01 0.02 0.00 0.02
10.4: 0.26 0.00 0.00 0.01 0.03 0.00 0.02
10.6: 0.26 0.00 0.00 0.01 0.03 0.00 0.03
10.8: 0.31 0.00 0.00 0.01 0.04 0.00 0.03
11.0: 0.32 0.00 0.00 0.01 0.04 0.00 0.04
11.2: 0.28 0.00 0.00 0.01 0.04 0.00 0.03
11.4: 0.36 0.00 0.00 0.01 0.05 0.00 0.04
11.6: 0.33 0.00 0.00 0.01 0.05 0.00 0.04

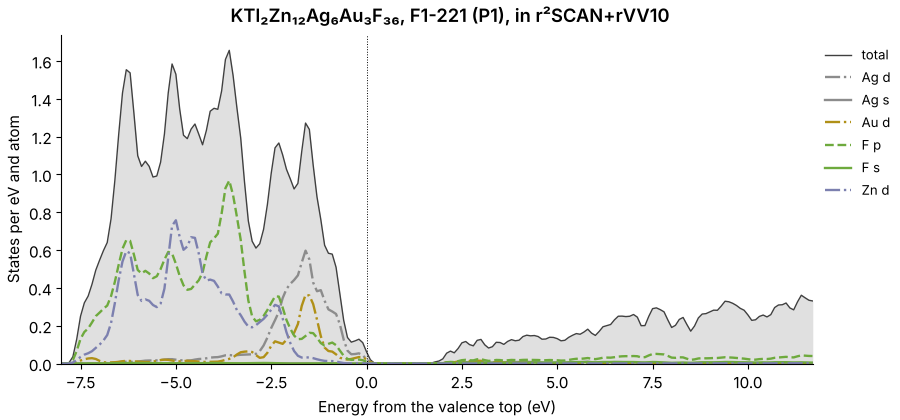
Density of states of F1-221, smeared by 0.1 eV. The gap on the k-mesh is 1.85 eV. The valence top has most weight on Au d, and the conduction bottom on Au d. No bands along a path were calculated for this cell of 60 atoms.

F1-3, an ordered state, has 60 atoms in the cell that was calculated.
Its relaxation, from the learned potential's structure, with the volume in Å³/atom, the pressure in GPa, the largest force in eV/Å and the energy in meV/atom above the last step's:
12.923 +0.23 0.354 +0.89
12.870 +0.04 0.037 0.00
Relaxed:
P1; a 7.419, b 9.109, c 12.890, α 102.4, β 92.4, γ 113.5
K 0.502 0.083 0.502
Tl 0.341 0.927 0.999
Tl 0.991 0.573 0.999
Zn 0.274 0.581 0.754
Zn 0.061 0.918 0.249
Zn 0.770 0.582 0.750
Zn 0.563 0.916 0.250
Zn 0.938 0.248 0.753
Zn 0.728 0.582 0.244
Zn 0.438 0.250 0.753
Zn 0.231 0.584 0.250
Zn 0.605 0.917 0.755
Zn 0.400 0.253 0.247
Zn 0.103 0.916 0.751
Zn 0.900 0.250 0.251
Ag 0.161 0.741 0.501
Ag 0.682 0.249 0.014
Ag 0.330 0.412 0.996
Ag 0.842 0.427 0.500
Ag 0.006 0.086 0.002
Ag 0.668 0.751 0.001
Au 0.338 0.419 0.500
Au 0.002 0.084 0.501
Au 0.666 0.747 0.500
F 0.600 0.366 0.647
F 0.713 0.038 0.142
F 0.994 0.877 0.093
F 0.193 0.535 0.595
F 0.567 0.678 0.737
F 0.766 0.821 0.264
F 0.486 0.305 0.407
F 0.343 0.625 0.910
F 0.623 0.463 0.859
F 0.737 0.136 0.354
F 0.023 0.678 0.229
F 0.980 0.489 0.771
F 0.264 0.029 0.648
F 0.382 0.703 0.142
F 0.662 0.519 0.087
F 0.871 0.216 0.593
F 0.231 0.340 0.736
F 0.437 0.492 0.267
F 0.132 0.953 0.408
F 0.985 0.284 0.910
F 0.289 0.129 0.860
F 0.399 0.801 0.354
F 0.694 0.344 0.229
F 0.642 0.153 0.765
F 0.934 0.696 0.646
F 0.044 0.369 0.142
F 0.348 0.215 0.091
F 0.518 0.860 0.594
F 0.896 0.007 0.731
F 0.108 0.160 0.268
F 0.809 0.631 0.405
F 0.672 0.980 0.913
F 0.952 0.797 0.858
F 0.069 0.471 0.355
F 0.357 0.013 0.234
F 0.310 0.820 0.771
K has 8 F at 2.61–2.65 Å; Tl has 10 F at 2.62–3.11 Å; Zn has 6 F at 1.96–2.08 Å; Ag has 7 or 8 F at 2.35–2.86 Å (uncounted ones from 2.82); Au has 2 F at 2.05 Å.
By those neighbours, no two K share an anion; the Tl polyhedra share faces with one another and form isolated groups; the Zn polyhedra share corners and edges with one another and form sheets; the Ag polyhedra share corners, edges and faces with one another and form isolated groups and sheets; no two Au share an anion. All the bonds between cations and anions together form a three-dimensional network.

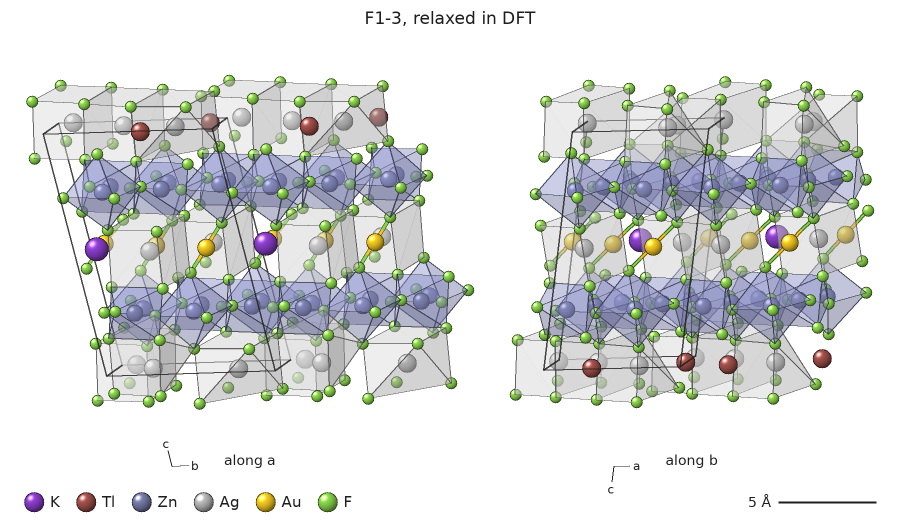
F1-3, relaxed in DFT, seen along a (left) and along b (right), with its conventional cell outlined. Polyhedra are drawn round Zn and Ag, and the bonds of K and Tl are left out.

Volume 12.87 Å³/atom. Energy 0.0 meV/atom above DFT's lowest, where the learned potential had +0.4 above its own lowest of these.
On the final k-mesh, 4×3×2, the largest force is 0.037 eV/Å.
The gap is 1.29 eV, and the smallest direct one 1.74 eV.
The valence top lies at k = (0.500, 0.000, 0.000) in the calculated cell's axes, and is 81% Au d and 15% F p. Its inverse masses along x, y and z are 0.53, 2.42 and 0.01 per electron mass.
The conduction bottom lies at k = (0.000, 0.000, 0.000) in the calculated cell's axes, and is 27% Au d, 18% F p, 16% Zn s, 13% F s and 11% Ag s. Its inverse masses along x, y and z are 1.17, 1.35 and 0.35 per electron mass.
The relaxation and the bands in r²SCAN+rVV10 took 6886 s on 16 CPU cores (AMD EPYC).
In our DFT code, on that code's own k-mesh, r²SCAN without rVV10 gives a gap of 1.30 eV and the hybrid with 31.3% exact exchange 3.82 eV. That share is 1/ε∞, with ε∞ = 3.19 from r²SCAN's linear response for this state. Adding the shift gives 3.80 eV.
The bands nearest the valence top, in eV from it:
Γ: -1.49 -1.45 -1.41 -1.19 -1.10 -1.03 -0.94 -0.94 1.29 2.07 2.74 2.96 2.97 3.41 4.00 4.04
X: -1.59 -1.52 -1.45 -1.16 -1.08 -1.04 -0.97 -0.93 1.97 2.09 2.47 2.50 2.83 3.02 3.99 4.11
Y: -1.51 -1.45 -1.41 -1.19 -1.10 -1.03 -0.94 -0.94 1.33 1.80 2.94 2.97 3.12 3.39 4.09 4.11
Z: -1.49 -1.44 -1.43 -1.34 -1.17 -1.11 -1.05 -0.01 1.78 2.07 2.52 3.19 3.45 3.58 3.88 3.92
R_2: -1.52 -1.49 -1.43 -1.32 -1.07 -1.03 -0.99 0.00 2.13 2.31 2.52 2.93 3.21 3.31 3.46 3.90
T_2: -1.47 -1.45 -1.43 -1.34 -1.17 -1.12 -1.05 -0.01 1.75 2.12 2.48 3.19 3.46 3.62 3.83 3.90
U_2: -1.52 -1.47 -1.44 -1.32 -1.07 -1.03 -0.99 0.00 2.10 2.23 2.69 3.04 3.28 3.31 3.36 3.88
V_2: -1.59 -1.53 -1.45 -1.16 -1.08 -1.04 -0.97 -0.93 2.03 2.12 2.33 2.46 2.83 3.00 4.25 4.39
0.2 of the way from Γ to X: -1.50 -1.45 -1.42 -1.19 -1.10 -1.03 -0.94 -0.94 1.32 2.07 2.79 2.88 3.03 3.25 3.88 4.10
0.4 of the way from Γ to X: -1.51 -1.45 -1.44 -1.18 -1.10 -1.02 -0.96 -0.93 1.43 2.08 2.79 2.84 3.03 3.10 3.60 4.09
0.6 of the way from Γ to X: -1.52 -1.49 -1.44 -1.17 -1.10 -1.00 -0.99 -0.92 1.60 2.13 2.58 2.75 2.96 3.31 3.32 4.15
0.8 of the way from Γ to X: -1.55 -1.52 -1.45 -1.17 -1.09 -1.02 -0.98 -0.93 1.81 2.19 2.38 2.68 2.85 3.10 3.66 4.28
0.2 of the way from Y to Γ: -1.51 -1.45 -1.41 -1.19 -1.10 -1.03 -0.94 -0.94 1.33 1.82 2.94 2.97 3.08 3.39 4.08 4.10
0.4 of the way from Y to Γ: -1.50 -1.45 -1.41 -1.19 -1.10 -1.03 -0.94 -0.94 1.31 1.88 2.93 2.97 3.01 3.40 4.03 4.08
0.6 of the way from Y to Γ: -1.50 -1.45 -1.41 -1.19 -1.10 -1.03 -0.94 -0.94 1.30 1.96 2.87 2.96 2.97 3.40 4.00 4.06
0.8 of the way from Y to Γ: -1.49 -1.45 -1.41 -1.19 -1.10 -1.03 -0.94 -0.94 1.29 2.04 2.78 2.96 2.97 3.41 4.00 4.04
0.2 of the way from Γ to Z: -1.49 -1.44 -1.42 -1.19 -1.18 -1.10 -0.95 -0.72 1.32 2.09 2.76 2.80 3.18 3.40 3.87 4.02
0.4 of the way from Γ to Z: -1.48 -1.43 -1.41 -1.30 -1.18 -1.11 -0.97 -0.45 1.41 2.15 2.58 2.92 3.39 3.44 3.71 3.99
0.6 of the way from Γ to Z: -1.48 -1.45 -1.38 -1.36 -1.18 -1.12 -1.00 -0.22 1.53 2.23 2.43 3.08 3.39 3.58 3.74 3.96
0.8 of the way from Γ to Z: -1.48 -1.45 -1.41 -1.35 -1.17 -1.12 -1.03 -0.06 1.68 2.16 2.45 3.19 3.40 3.60 3.88 3.98
0.2 of the way from R_2 to Γ: -1.52 -1.49 -1.42 -1.33 -1.10 -1.04 -0.97 -0.05 1.93 2.43 2.48 3.01 3.06 3.39 3.73 3.85
0.4 of the way from R_2 to Γ: -1.51 -1.48 -1.40 -1.36 -1.13 -1.06 -0.95 -0.20 1.67 2.27 2.66 2.98 3.24 3.49 3.59 3.63
0.6 of the way from R_2 to Γ: -1.49 -1.46 -1.40 -1.33 -1.16 -1.09 -0.94 -0.43 1.47 2.14 2.77 2.95 3.31 3.35 3.53 3.74
0.8 of the way from R_2 to Γ: -1.49 -1.43 -1.42 -1.20 -1.18 -1.10 -0.94 -0.71 1.33 2.08 2.81 2.86 3.11 3.36 3.80 3.96
0.2 of the way from Γ to T_2: -1.49 -1.44 -1.42 -1.19 -1.18 -1.10 -0.95 -0.72 1.32 2.09 2.76 2.80 3.18 3.38 3.87 4.03
0.4 of the way from Γ to T_2: -1.49 -1.43 -1.41 -1.30 -1.18 -1.11 -0.97 -0.45 1.40 2.15 2.58 2.95 3.33 3.43 3.70 4.00
0.6 of the way from Γ to T_2: -1.48 -1.45 -1.37 -1.37 -1.18 -1.12 -1.00 -0.22 1.53 2.25 2.40 3.14 3.32 3.56 3.74 3.97
0.8 of the way from Γ to T_2: -1.48 -1.45 -1.41 -1.35 -1.17 -1.12 -1.04 -0.06 1.67 2.20 2.41 3.20 3.43 3.55 3.88 3.96
0.2 of the way from U_2 to Γ: -1.52 -1.47 -1.43 -1.33 -1.10 -1.04 -0.97 -0.05 1.89 2.41 2.62 3.06 3.13 3.38 3.60 3.74
0.4 of the way from U_2 to Γ: -1.51 -1.48 -1.40 -1.36 -1.13 -1.06 -0.95 -0.20 1.65 2.38 2.65 3.04 3.27 3.31 3.50 3.62
0.6 of the way from U_2 to Γ: -1.49 -1.45 -1.40 -1.33 -1.16 -1.09 -0.94 -0.43 1.45 2.21 2.76 2.97 3.17 3.32 3.54 3.74
0.8 of the way from U_2 to Γ: -1.49 -1.43 -1.42 -1.20 -1.18 -1.10 -0.94 -0.71 1.33 2.11 2.80 2.86 3.11 3.32 3.82 3.96
0.2 of the way from Γ to V_2: -1.50 -1.45 -1.42 -1.19 -1.10 -1.03 -0.94 -0.94 1.32 2.06 2.83 2.88 3.02 3.21 3.89 4.10
0.4 of the way from Γ to V_2: -1.51 -1.45 -1.44 -1.18 -1.10 -1.02 -0.96 -0.93 1.44 2.05 2.79 2.88 3.03 3.07 3.61 4.11
0.6 of the way from Γ to V_2: -1.53 -1.49 -1.44 -1.17 -1.10 -1.00 -0.99 -0.93 1.62 2.07 2.56 2.75 2.96 3.25 3.49 4.17
0.8 of the way from Γ to V_2: -1.55 -1.53 -1.45 -1.17 -1.09 -1.02 -0.98 -0.93 1.86 2.16 2.30 2.65 2.85 3.07 3.89 4.31
The density of states per eV and atom, smeared by 0.1 eV, against the energy in eV from the valence top. An orbital's share counts only what lies in the atoms' spheres. Energies with no states are left out. Columns: total, F p, K d, Zn s, Zn p, Zn d, Ag d, Au d.
-8.0: 0.17 0.09 0.00 0.01 0.00 0.04 0.00 0.00
-7.8: 0.35 0.18 0.00 0.02 0.01 0.06 0.00 0.01
-7.6: 0.65 0.34 0.00 0.03 0.01 0.10 0.00 0.03
-7.4: 0.61 0.30 0.00 0.03 0.01 0.14 0.00 0.02
-7.2: 0.95 0.42 0.00 0.02 0.01 0.30 0.00 0.01
-7.0: 1.45 0.62 0.00 0.02 0.01 0.53 0.01 0.01
-6.8: 1.58 0.66 0.00 0.02 0.02 0.62 0.01 0.01
-6.6: 1.02 0.44 0.00 0.01 0.01 0.37 0.01 0.01
-6.4: 1.07 0.48 0.00 0.01 0.02 0.36 0.01 0.01
-6.2: 0.88 0.39 0.00 0.01 0.02 0.29 0.01 0.01
-6.0: 0.93 0.43 0.00 0.01 0.02 0.29 0.01 0.01
-5.8: 1.40 0.59 0.00 0.01 0.02 0.53 0.02 0.02
-5.6: 1.61 0.57 0.00 0.01 0.02 0.77 0.02 0.02
-5.4: 1.28 0.45 0.00 0.01 0.02 0.63 0.01 0.01
-5.2: 1.21 0.39 0.00 0.01 0.01 0.65 0.01 0.01
-5.0: 1.14 0.41 0.00 0.01 0.01 0.55 0.02 0.01
-4.8: 1.24 0.56 0.00 0.00 0.01 0.45 0.03 0.01
-4.6: 1.63 0.80 0.00 0.00 0.02 0.52 0.04 0.01
-4.4: 1.62 0.89 0.00 0.00 0.01 0.43 0.04 0.01
-4.2: 1.36 0.81 0.00 0.00 0.01 0.29 0.04 0.01
-4.0: 1.18 0.72 0.00 0.00 0.00 0.23 0.03 0.02
-3.8: 1.04 0.60 0.00 0.00 0.00 0.22 0.02 0.04
-3.6: 0.57 0.26 0.00 0.00 0.00 0.18 0.02 0.04
-3.4: 0.61 0.23 0.00 0.00 0.00 0.23 0.05 0.03
-3.2: 0.79 0.29 0.00 0.00 0.00 0.26 0.11 0.03
-3.0: 1.11 0.41 0.00 0.00 0.00 0.36 0.18 0.04
-2.8: 0.99 0.33 0.00 0.00 0.00 0.27 0.20 0.08
-2.6: 0.66 0.16 0.00 0.00 0.00 0.11 0.22 0.10
-2.4: 0.67 0.09 0.00 0.00 0.00 0.02 0.31 0.16
-2.2: 0.99 0.11 0.00 0.00 0.00 0.02 0.49 0.23
-2.0: 1.20 0.12 0.00 0.00 0.00 0.02 0.64 0.29
-1.8: 1.42 0.17 0.00 0.00 0.00 0.03 0.76 0.31
-1.6: 1.08 0.17 0.00 0.00 0.00 0.02 0.48 0.28
-1.4: 0.50 0.08 0.00 0.00 0.00 0.01 0.21 0.13
-1.2: 0.29 0.05 0.00 0.00 0.00 0.00 0.17 0.03
-1.0: 0.29 0.06 0.00 0.00 0.00 0.00 0.17 0.02
-0.8: 0.05 0.01 0.00 0.00 0.00 0.00 0.02 0.02
-0.6: 0.02 0.00 0.00 0.00 0.00 0.00 0.00 0.01
-0.4: 0.03 0.00 0.00 0.00 0.00 0.00 0.00 0.02
-0.2: 0.04 0.01 0.00 0.00 0.00 0.00 0.00 0.03
0.0: 0.04 0.01 0.00 0.00 0.00 0.00 0.00 0.03
1.2: 0.01 0.00 0.00 0.00 0.00 0.00 0.00 0.00
1.4: 0.02 0.00 0.00 0.00 0.00 0.00 0.00 0.00
1.6: 0.06 0.01 0.00 0.01 0.00 0.00 0.00 0.01
1.8: 0.04 0.01 0.00 0.00 0.00 0.00 0.00 0.00
2.0: 0.07 0.01 0.00 0.00 0.00 0.00 0.00 0.01
2.2: 0.12 0.02 0.00 0.00 0.00 0.00 0.00 0.01
2.4: 0.09 0.02 0.00 0.00 0.00 0.00 0.00 0.01
2.6: 0.11 0.02 0.00 0.00 0.00 0.00 0.00 0.01
2.8: 0.08 0.01 0.00 0.00 0.00 0.00 0.00 0.01
3.0: 0.09 0.01 0.00 0.01 0.00 0.00 0.00 0.01
3.2: 0.13 0.02 0.00 0.01 0.00 0.00 0.00 0.01
3.4: 0.16 0.03 0.00 0.01 0.00 0.00 0.00 0.01
3.6: 0.09 0.01 0.00 0.01 0.00 0.00 0.00 0.00
3.8: 0.10 0.02 0.00 0.01 0.00 0.00 0.00 0.00
4.0: 0.14 0.02 0.00 0.01 0.00 0.00 0.00 0.00
4.2: 0.14 0.02 0.00 0.01 0.00 0.00 0.00 0.00
4.4: 0.14 0.02 0.00 0.02 0.00 0.00 0.00 0.00
4.6: 0.13 0.02 0.00 0.01 0.00 0.00 0.00 0.00
4.8: 0.17 0.03 0.00 0.02 0.00 0.00 0.00 0.00
5.0: 0.17 0.03 0.00 0.02 0.00 0.00 0.00 0.00
5.2: 0.17 0.03 0.00 0.03 0.00 0.00 0.00 0.00
5.4: 0.22 0.04 0.00 0.04 0.00 0.00 0.00 0.00
5.6: 0.18 0.03 0.00 0.03 0.00 0.00 0.00 0.00
5.8: 0.21 0.03 0.00 0.04 0.00 0.00 0.00 0.00
6.0: 0.21 0.03 0.00 0.04 0.00 0.00 0.00 0.00
6.2: 0.22 0.03 0.00 0.05 0.01 0.00 0.00 0.00
6.4: 0.20 0.03 0.00 0.04 0.00 0.00 0.00 0.00
6.6: 0.21 0.04 0.00 0.05 0.01 0.00 0.00 0.00
6.8: 0.27 0.05 0.00 0.07 0.01 0.00 0.00 0.00
7.0: 0.30 0.05 0.00 0.08 0.01 0.00 0.00 0.00
7.2: 0.28 0.05 0.00 0.08 0.01 0.00 0.00 0.00
7.4: 0.21 0.04 0.00 0.06 0.01 0.00 0.00 0.00
7.6: 0.23 0.03 0.00 0.04 0.01 0.00 0.00 0.00
7.8: 0.19 0.02 0.01 0.02 0.01 0.00 0.00 0.00
8.0: 0.24 0.03 0.01 0.02 0.01 0.00 0.00 0.00
8.2: 0.26 0.03 0.01 0.02 0.01 0.00 0.00 0.00
8.4: 0.28 0.03 0.01 0.02 0.02 0.00 0.00 0.00
8.6: 0.22 0.02 0.01 0.01 0.02 0.00 0.00 0.00
8.8: 0.23 0.02 0.01 0.01 0.02 0.00 0.00 0.00
9.0: 0.28 0.03 0.01 0.02 0.02 0.00 0.00 0.00
9.2: 0.25 0.02 0.02 0.01 0.02 0.00 0.00 0.00
9.4: 0.27 0.03 0.02 0.01 0.02 0.00 0.00 0.00
9.6: 0.31 0.03 0.02 0.01 0.03 0.00 0.00 0.00
9.8: 0.32 0.03 0.02 0.01 0.03 0.00 0.00 0.00
10.0: 0.27 0.03 0.02 0.01 0.03 0.00 0.00 0.00
10.2: 0.27 0.03 0.02 0.01 0.03 0.00 0.00 0.00
10.4: 0.29 0.04 0.02 0.01 0.04 0.00 0.00 0.00
10.6: 0.35 0.04 0.03 0.01 0.05 0.00 0.00 0.00
10.8: 0.33 0.04 0.04 0.01 0.04 0.00 0.00 0.00
11.0: 0.39 0.04 0.06 0.01 0.05 0.00 0.00 0.00
11.2: 0.43 0.05 0.06 0.01 0.06 0.00 0.00 0.00
11.4: 0.38 0.05 0.02 0.01 0.06 0.00 0.00 0.00
11.6: 0.41 0.05 0.02 0.01 0.07 0.00 0.00 0.00
11.8: 0.42 0.05 0.02 0.01 0.07 0.00 0.00 0.00
12.0: 0.42 0.05 0.02 0.01 0.08 0.00 0.00 0.00
12.2: 0.41 0.05 0.01 0.01 0.07 0.00 0.00 0.00
12.4: 0.45 0.06 0.01 0.00 0.09 0.01 0.00 0.00
12.6: 0.40 0.05 0.01 0.00 0.08 0.01 0.00 0.00
12.8: 0.35 0.04 0.01 0.00 0.07 0.00 0.00 0.00
13.0: 0.34 0.04 0.01 0.00 0.07 0.01 0.00 0.00
13.2: 0.36 0.04 0.01 0.00 0.07 0.01 0.00 0.00
13.4: 0.39 0.04 0.01 0.00 0.07 0.01 0.00 0.00
13.6: 0.34 0.03 0.01 0.00 0.05 0.01 0.00 0.00
13.8: 0.32 0.03 0.01 0.00 0.04 0.01 0.00 0.00
14.0: 0.36 0.03 0.01 0.00 0.05 0.01 0.00 0.00

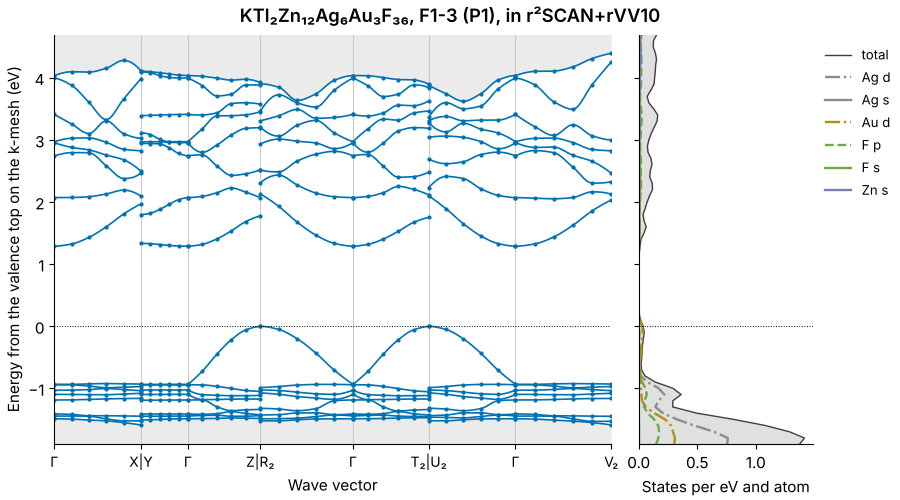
Bands and density of states of F1-3, in its cell of 60 atoms. The gap is 1.29 eV and indirect. The valence top lies at k = (0.50, 0.00, 0.00) in the calculated cell's axes with most weight on Au d, and the conduction bottom at Γ with most on Au d. Dots are calculated levels and lines join them in order of energy; only 16 bands round the valence top were kept, and any others lie in the grey areas.

F1-472, an ordering of polymorph F1, has 60 atoms in the cell that was calculated.
Its relaxation, from the learned potential's structure, with the volume in Å³/atom, the pressure in GPa, the largest force in eV/Å and the energy in meV/atom above the last step's:
13.369 +1.12 3.611 +96.91
13.183 +2.06 3.624 +92.59
13.091 +2.11 3.247 +79.88
13.000 +2.19 2.757 +65.75
13.030 +1.55 2.103 +48.73
13.074 +1.27 1.702 +36.60
13.109 +1.05 1.241 +28.53
13.175 +0.57 1.008 +23.36
13.241 +0.32 0.812 +19.96
13.291 +0.10 0.746 +16.73
13.320 +0.17 0.441 +14.41
13.350 +0.11 0.708 +12.73
13.371 +0.13 0.275 +11.13
13.393 -0.10 0.407 +10.22
13.410 -0.24 0.353 +9.12
13.408 -0.24 0.315 +8.12
13.399 -0.23 0.502 +7.42
13.369 -0.02 0.462 +6.85
13.339 +0.06 0.499 +6.55
13.308 +0.17 0.488 +5.10
13.286 +0.28 1.305 +6.86
13.315 +0.13 0.990 +4.61
13.309 +0.05 0.929 +5.43
13.315 +0.13 0.990 +4.54
13.050 +1.73 0.995 +5.76
13.315 -0.04 0.526 +2.38
13.296 +0.06 0.161 +1.26
13.306 -0.09 0.225 +0.71
13.306 0.00 0.194 +0.51
13.307 +0.07 0.305 +0.37
13.314 +0.04 0.208 +0.30
13.328 -0.08 0.147 +0.13
13.322 -0.02 0.065 +0.04
13.315 +0.09 0.177 +0.12
13.316 +0.06 0.064 +0.02
13.319 +0.12 0.039 0.00
Relaxed:
P1; a 7.506, b 9.123, c 13.129, α 99.0, β 95.0, γ 114.1
K 0.325 0.740 0.498
Tl 0.480 0.911 0.016
Tl 0.841 0.258 0.000
Zn 0.413 0.098 0.741
Zn 0.236 0.387 0.264
Zn 0.908 0.098 0.741
Zn 0.735 0.385 0.259
Zn 0.756 0.434 0.749
Zn 0.565 0.715 0.249
Zn 0.249 0.430 0.737
Zn 0.067 0.714 0.252
Zn 0.072 0.766 0.742
Zn 0.903 0.052 0.258
Zn 0.578 0.768 0.749
Zn 0.402 0.051 0.264
Ag 0.666 0.579 0.000
Ag 0.152 0.070 0.499
Ag 0.675 0.087 0.510
Ag 0.501 0.416 0.502
Ag 0.970 0.398 0.494
Ag 0.182 0.563 0.970
Au 0.992 0.905 0.000
Au 0.330 0.252 0.002
Au 0.823 0.745 0.496
F 0.040 0.231 0.635
F 0.540 0.182 0.160
F 0.204 0.350 0.106
F 0.392 0.041 0.588
F 0.109 0.997 0.735
F 0.538 0.489 0.269
F 0.926 0.116 0.410
F 0.455 0.150 0.899
F 0.104 0.305 0.841
F 0.611 0.250 0.367
F 0.276 0.621 0.264
F 0.712 0.202 0.754
F 0.382 0.572 0.640
F 0.859 0.517 0.150
F 0.481 0.660 0.095
F 0.721 0.370 0.595
F 0.452 0.333 0.741
F 0.865 0.815 0.253
F 0.251 0.436 0.417
F 0.842 0.491 0.903
F 0.443 0.628 0.851
F 0.956 0.572 0.357
F 0.603 0.949 0.248
F 0.055 0.539 0.743
F 0.687 0.908 0.642
F 0.218 0.846 0.156
F 0.860 0.003 0.100
F 0.019 0.696 0.584
F 0.777 0.665 0.744
F 0.204 0.154 0.265
F 0.626 0.793 0.409
F 0.123 0.806 0.900
F 0.771 0.972 0.847
F 0.267 0.914 0.363
F 0.935 0.280 0.244
F 0.368 0.863 0.747
K has 9 F at 2.55–3.04 Å; Tl has 8 F at 2.64–3.16 Å (uncounted ones from 3.17); Zn has 6 F at 1.96–2.09 Å; Ag has 3 to 7 F at 2.18–2.74 Å (uncounted ones from 2.68); Au has 2 F at 2.02–2.03 Å.
By those neighbours, no two K share an anion; the Tl polyhedra share faces with one another and form isolated groups; the Zn polyhedra share corners and edges with one another and form sheets; the Ag polyhedra share corners, edges and faces with one another and form chains; no two Au share an anion. All the bonds between cations and anions together form a three-dimensional network.

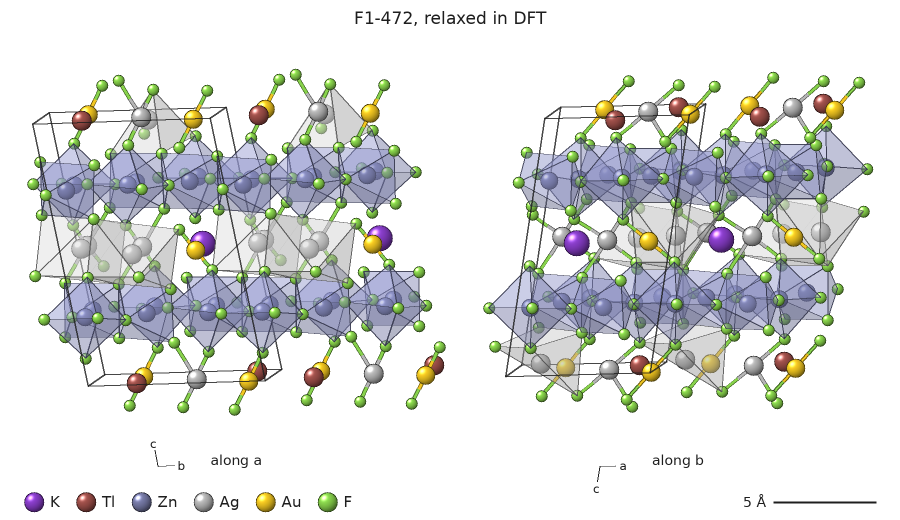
F1-472, relaxed in DFT, seen along a (left) and along b (right), with its conventional cell outlined. Polyhedra are drawn round Zn and Ag where four to nine neighbours enclose it, and the bonds of K and Tl are left out.

Volume 13.32 Å³/atom. Energy +9.6 meV/atom above DFT's lowest, where the learned potential had +6.6 above its own lowest of these.
On the final k-mesh, 4×3×2, the largest force is 0.041 eV/Å.
The gap is 1.80 eV, and the smallest direct one 2.20 eV.
The valence top lies at k = (0.500, 0.000, 0.000) in the calculated cell's axes, and is 47% Au d, 31% Ag d, 16% F p and 4% Au s. Its inverse masses along x, y and z are 0.33, 1.61 and 0.01 per electron mass.
The conduction bottom lies at k = (0.000, 0.000, 0.000) in the calculated cell's axes, and is 18% Zn s, 18% Au d, 17% F p, 15% Ag s and 14% F s. Its inverse masses along x, y and z are 1.40, 1.41 and 0.47 per electron mass.
The relaxation and the bands in r²SCAN+rVV10 took 15727 s on 16 CPU cores (AMD EPYC), not counting earlier runs of it.
In our DFT code, on that code's own k-mesh, r²SCAN without rVV10 gives a gap of 1.83 eV and the hybrid with 31.3% exact exchange 4.48 eV. That share is 1/ε∞, with ε∞ = 3.19 from r²SCAN's linear response for F1-3, since this one's own ε∞ wasn't calculated. Adding the shift gives 4.45 eV.
The density of states per eV and atom, smeared by 0.1 eV, against the energy in eV from the valence top. An orbital's share counts only what lies in the atoms' spheres. Energies with no states are left out. Columns: total, Ag d, Zn s, Zn d, F p, Au d.
-7.8: 0.02 0.00 0.00 0.00 0.01 0.00
-7.6: 0.20 0.00 0.02 0.03 0.10 0.01
-7.4: 0.38 0.00 0.02 0.05 0.20 0.03
-7.2: 0.40 0.00 0.02 0.07 0.21 0.02
-7.0: 0.49 0.00 0.03 0.10 0.24 0.01
-6.8: 0.66 0.00 0.03 0.17 0.31 0.00
-6.6: 1.11 0.01 0.02 0.40 0.48 0.01
-6.4: 1.43 0.01 0.02 0.55 0.60 0.01
-6.2: 1.39 0.01 0.02 0.52 0.59 0.01
-6.0: 1.11 0.01 0.01 0.37 0.50 0.01
-5.8: 1.12 0.02 0.01 0.36 0.51 0.01
-5.6: 0.95 0.02 0.01 0.30 0.43 0.01
-5.4: 1.15 0.02 0.01 0.35 0.53 0.02
-5.2: 1.52 0.03 0.01 0.62 0.60 0.02
-5.0: 1.48 0.02 0.01 0.71 0.52 0.02
-4.8: 1.12 0.01 0.01 0.54 0.39 0.02
-4.6: 1.27 0.02 0.01 0.66 0.42 0.02
-4.4: 1.29 0.03 0.01 0.57 0.50 0.01
-4.2: 1.39 0.04 0.00 0.49 0.64 0.01
-4.0: 1.37 0.04 0.00 0.43 0.68 0.01
-3.8: 1.48 0.04 0.00 0.35 0.84 0.02
-3.6: 1.54 0.04 0.00 0.35 0.90 0.02
-3.4: 1.27 0.03 0.00 0.29 0.74 0.03
-3.2: 0.78 0.04 0.00 0.20 0.37 0.05
-3.0: 0.63 0.06 0.00 0.20 0.22 0.06
-2.8: 0.68 0.08 0.00 0.22 0.24 0.04
-2.6: 0.91 0.13 0.00 0.29 0.32 0.06
-2.4: 1.13 0.23 0.00 0.31 0.36 0.10
-2.2: 0.95 0.30 0.00 0.19 0.25 0.10
-2.0: 0.95 0.41 0.00 0.10 0.19 0.13
-1.8: 0.91 0.50 0.00 0.03 0.12 0.15
-1.6: 1.36 0.71 0.00 0.03 0.15 0.33
-1.4: 1.10 0.47 0.00 0.03 0.16 0.34
-1.2: 0.69 0.30 0.00 0.02 0.11 0.17
-1.0: 0.45 0.20 0.00 0.01 0.08 0.09
-0.8: 0.52 0.25 0.00 0.01 0.10 0.08
-0.6: 0.27 0.13 0.00 0.00 0.05 0.04
-0.4: 0.16 0.07 0.00 0.00 0.03 0.03
-0.2: 0.13 0.06 0.00 0.00 0.02 0.03
0.0: 0.06 0.02 0.00 0.00 0.01 0.02
1.8: 0.01 0.00 0.00 0.00 0.00 0.00
2.0: 0.03 0.00 0.00 0.00 0.00 0.00
2.2: 0.06 0.00 0.00 0.00 0.01 0.01
2.4: 0.08 0.00 0.00 0.00 0.01 0.01
2.6: 0.11 0.00 0.00 0.00 0.02 0.01
2.8: 0.08 0.00 0.00 0.00 0.01 0.01
3.0: 0.13 0.00 0.00 0.00 0.02 0.02
3.2: 0.11 0.00 0.00 0.00 0.02 0.01
3.4: 0.09 0.00 0.00 0.00 0.02 0.01
3.6: 0.15 0.00 0.01 0.00 0.02 0.01
3.8: 0.11 0.00 0.00 0.00 0.02 0.00
4.0: 0.13 0.00 0.01 0.00 0.02 0.00
4.2: 0.16 0.00 0.01 0.00 0.02 0.00
4.4: 0.13 0.00 0.01 0.00 0.02 0.00
4.6: 0.14 0.00 0.01 0.00 0.02 0.00
4.8: 0.15 0.00 0.02 0.00 0.02 0.00
5.0: 0.13 0.00 0.01 0.00 0.02 0.00
5.2: 0.17 0.00 0.02 0.00 0.02 0.00
5.4: 0.15 0.00 0.02 0.00 0.02 0.00
5.6: 0.15 0.00 0.02 0.00 0.02 0.00
5.8: 0.17 0.00 0.03 0.00 0.03 0.00
6.0: 0.16 0.00 0.03 0.00 0.03 0.00
6.2: 0.18 0.00 0.03 0.00 0.03 0.00
6.4: 0.23 0.00 0.04 0.00 0.03 0.00
6.6: 0.25 0.00 0.04 0.00 0.04 0.00
6.8: 0.24 0.00 0.05 0.00 0.04 0.00
7.0: 0.24 0.00 0.05 0.00 0.04 0.00
7.2: 0.24 0.00 0.05 0.00 0.04 0.00
7.4: 0.26 0.00 0.07 0.00 0.05 0.00
7.6: 0.28 0.00 0.08 0.00 0.05 0.00
7.8: 0.25 0.00 0.07 0.00 0.04 0.00
8.0: 0.23 0.00 0.05 0.00 0.03 0.00
8.2: 0.20 0.00 0.03 0.00 0.03 0.00
8.4: 0.19 0.00 0.03 0.00 0.02 0.00
8.6: 0.26 0.00 0.03 0.00 0.03 0.00
8.8: 0.30 0.00 0.03 0.00 0.03 0.00
9.0: 0.28 0.00 0.02 0.00 0.03 0.00
9.2: 0.26 0.00 0.02 0.00 0.03 0.00
9.4: 0.27 0.00 0.02 0.00 0.03 0.00
9.6: 0.31 0.00 0.02 0.00 0.03 0.00
9.8: 0.30 0.00 0.01 0.00 0.03 0.00
10.0: 0.25 0.00 0.01 0.00 0.02 0.00
10.2: 0.26 0.00 0.01 0.00 0.02 0.00
10.4: 0.22 0.00 0.01 0.00 0.02 0.00
10.6: 0.30 0.00 0.01 0.00 0.03 0.00
10.8: 0.31 0.00 0.01 0.00 0.03 0.00
11.0: 0.34 0.00 0.01 0.00 0.04 0.00
11.2: 0.29 0.00 0.01 0.00 0.03 0.00
11.4: 0.34 0.00 0.01 0.00 0.04 0.00
11.6: 0.34 0.00 0.01 0.00 0.04 0.00

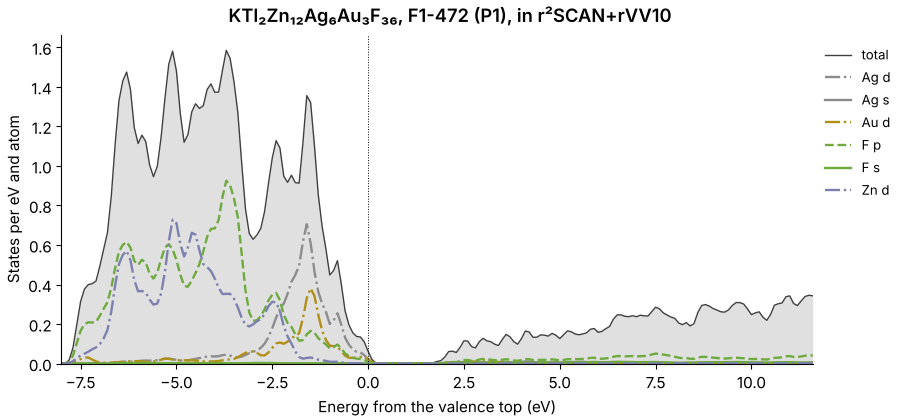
Density of states of F1-472, smeared by 0.1 eV. The gap on the k-mesh is 1.80 eV. The valence top has most weight on Au d, and the conduction bottom on Zn s. No bands along a path were calculated for this cell of 60 atoms.
